# Thermoelectric transport: Ta4Se3O19, polymorph S3

The bands are VASP's, in r²SCAN, with a Hubbard U where the polymorph has one.

The nominal charges in Ta4Se3O19 are Ta +5, Se +6 and O -2.

## Thermoelectric transport in Ta4Se3O19 (S3)

The values are those of state S3, which stands for the polymorph. The bands, and any rates of scattering, are those of the calculation of the carriers.

### From the bands alone

The Seebeck coefficient S is the mean entropy that a carrier takes with it, over its charge. It depends on how the time between collisions changes with energy, and not on its size, so with few carriers, all of one kind, the bands nearly settle it. Rigid bands are filled to each doping. Two simple models show how much it hangs on the scattering: one time for all carriers, and a rate in proportion to the density of states, as sound waves give. σ/τ is the conductivity for each second of that one time. A mean S is tr(σS)/tr σ, in which each direction counts by its conductivity, so off-diagonal terms can put it outside the three entries shown. The second model's rate can turn the sign of S, which is that model's doing and no prediction. Where heat excites about as many carriers as the doping gives, electrons and holes cancel in S, which then hangs on the gap and on the ratio of their times.

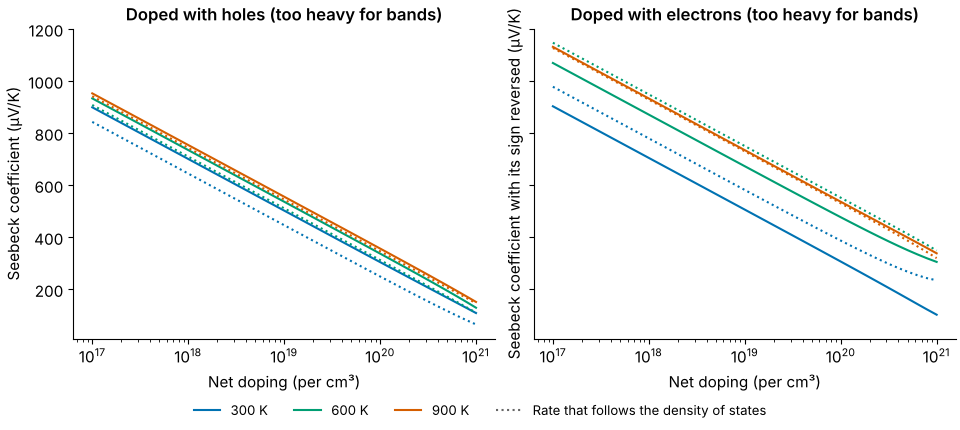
The Seebeck coefficient of Ta4Se3O19 (S3) from its bands alone, for grains side by side. Solid lines give every carrier the same time between collisions, and dotted ones a rate of scattering in proportion to the density of states. Where the carriers are too heavy for bands, the values are only formal.

With holes, which are too heavy for band transport, so that these are formal values, BoltzTraP2's sums give the following, with S in μV/K:

| T (K) | Net doping per cm³ | Fermi level into the band (eV) | S xx | S yy | S zz | Mean S | Mean S in the second model | σ/τ (S/(m s)) |
| --- | --- | --- | --- | --- | --- | --- | --- | --- |
| 300 | 10¹⁷ | −0.229 | +895 | +919 | +882 | +900 | +843 | 6.50×10¹³ |
| 300 | 3×10¹⁷ | −0.201 | +801 | +825 | +787 | +805 | +749 | 1.95×10¹⁴ |
| 300 | 10¹⁸ | −0.170 | +697 | +721 | +684 | +701 | +645 | 6.49×10¹⁴ |
| 300 | 3×10¹⁸ | −0.141 | +602 | +626 | +589 | +606 | +550 | 1.95×10¹⁵ |
| 300 | 10¹⁹ | −0.110 | +498 | +523 | +485 | +503 | +447 | 6.47×10¹⁵ |
| 300 | 3×10¹⁹ | −0.082 | +404 | +428 | +391 | +408 | +352 | 1.92×10¹⁶ |
| 300 | 10²⁰ | −0.050 | +301 | +325 | +287 | +305 | +250 | 6.22×10¹⁶ |
| 300 | 3×10²⁰ | −0.020 | +207 | +233 | +192 | +211 | +158 | 1.72×10¹⁷ |
| 300 | 10²¹ | +0.018 | +103 | +131 | +85 | +109 | +65 | 4.45×10¹⁷ |
| 600 | 10¹⁷ | −0.506 | +930 | +945 | +918 | +934 | +908 | 3.23×10¹³ |
| 600 | 3×10¹⁷ | −0.449 | +835 | +851 | +823 | +839 | +814 | 9.68×10¹³ |
| 600 | 10¹⁸ | −0.387 | +732 | +747 | +720 | +735 | +710 | 3.23×10¹⁴ |
| 600 | 3×10¹⁸ | −0.330 | +637 | +652 | +625 | +641 | +615 | 9.67×10¹⁴ |
| 600 | 10¹⁹ | −0.268 | +533 | +548 | +521 | +537 | +512 | 3.22×10¹⁵ |
| 600 | 3×10¹⁹ | −0.211 | +438 | +453 | +426 | +442 | +417 | 9.61×10¹⁵ |
| 600 | 10²⁰ | −0.147 | +334 | +349 | +322 | +338 | +313 | 3.15×10¹⁶ |
| 600 | 3×10²⁰ | −0.088 | +237 | +252 | +225 | +241 | +218 | 9.03×10¹⁶ |
| 600 | 10²¹ | −0.017 | +125 | +139 | +112 | +130 | +111 | 2.56×10¹⁷ |
| 900 | 10¹⁷ | −0.787 | +963 | +965 | +943 | +953 | +942 | 2.22×10¹³ |
| 900 | 3×10¹⁷ | −0.701 | +868 | +870 | +848 | +858 | +847 | 6.65×10¹³ |
| 900 | 10¹⁸ | −0.608 | +765 | +766 | +744 | +755 | +744 | 2.22×10¹⁴ |
| 900 | 3×10¹⁸ | −0.523 | +670 | +671 | +650 | +660 | +649 | 6.65×10¹⁴ |
| 900 | 10¹⁹ | −0.429 | +566 | +568 | +546 | +556 | +545 | 2.21×10¹⁵ |
| 900 | 3×10¹⁹ | −0.344 | +472 | +473 | +451 | +461 | +451 | 6.61×10¹⁵ |
| 900 | 10²⁰ | −0.249 | +368 | +369 | +347 | +357 | +347 | 2.18×10¹⁶ |
| 900 | 3×10²⁰ | −0.161 | +273 | +273 | +251 | +261 | +252 | 6.29×10¹⁶ |
| 900 | 10²¹ | −0.056 | +169 | +165 | +142 | +152 | +147 | 1.83×10¹⁷ |

With four different tenths of the k-points left out of the fit, the mean S at 300 K and 10¹⁹ holes per cm³ is +503.0, +502.6, +503.0 and +502.7.

With electrons, which are too heavy for band transport, so that these are formal values, BoltzTraP2's sums give the following, with S in μV/K:

| T (K) | Net doping per cm³ | Fermi level into the band (eV) | S xx | S yy | S zz | Mean S | Mean S in the second model | σ/τ (S/(m s)) |
| --- | --- | --- | --- | --- | --- | --- | --- | --- |
| 300 | 10¹⁷ | −0.241 | −905 | −910 | −921 | −904 | −979 | 4.28×10¹³ |
| 300 | 3×10¹⁷ | −0.212 | −811 | −816 | −826 | −809 | −884 | 1.28×10¹⁴ |
| 300 | 10¹⁸ | −0.181 | −707 | −712 | −723 | −705 | −780 | 4.28×10¹⁴ |
| 300 | 3×10¹⁸ | −0.153 | −612 | −617 | −628 | −610 | −686 | 1.28×10¹⁵ |
| 300 | 10¹⁹ | −0.122 | −508 | −513 | −524 | −507 | −582 | 4.27×10¹⁵ |
| 300 | 3×10¹⁹ | −0.093 | −413 | −419 | −430 | −412 | −488 | 1.27×10¹⁶ |
| 300 | 10²⁰ | −0.061 | −309 | −315 | −327 | −307 | −388 | 4.15×10¹⁶ |
| 300 | 3×10²⁰ | −0.030 | −211 | −220 | −234 | −210 | −302 | 1.17×10¹⁷ |
| 300 | 10²¹ | +0.010 | −98 | −121 | −147 | −103 | −235 | 3.02×10¹⁷ |
| 600 | 10¹⁷ | −0.510 | −1007 | −1082 | −1135 | −1070 | −1148 | 4.09×10¹³ |
| 600 | 3×10¹⁷ | −0.453 | −913 | −987 | −1040 | −975 | −1053 | 1.23×10¹⁴ |
| 600 | 10¹⁸ | −0.390 | −809 | −884 | −937 | −871 | −949 | 4.09×10¹⁴ |
| 600 | 3×10¹⁸ | −0.334 | −714 | −789 | −842 | −777 | −855 | 1.23×10¹⁵ |
| 600 | 10¹⁹ | −0.271 | −611 | −685 | −738 | −673 | −751 | 4.08×10¹⁵ |
| 600 | 3×10¹⁹ | −0.214 | −516 | −591 | −644 | −579 | −656 | 1.23×10¹⁶ |
| 600 | 10²⁰ | −0.151 | −413 | −488 | −542 | −477 | −552 | 4.08×10¹⁶ |
| 600 | 3×10²⁰ | −0.091 | −320 | −397 | −451 | −389 | −457 | 1.22×10¹⁷ |
| 600 | 10²¹ | −0.016 | −223 | −304 | −359 | −306 | −349 | 4.22×10¹⁷ |
| 900 | 10¹⁷ | −0.787 | −1079 | −1124 | −1178 | −1132 | −1127 | 6.48×10¹³ |
| 900 | 3×10¹⁷ | −0.702 | −985 | −1029 | −1084 | −1037 | −1033 | 1.94×10¹⁴ |
| 900 | 10¹⁸ | −0.608 | −881 | −926 | −980 | −933 | −929 | 6.48×10¹⁴ |
| 900 | 3×10¹⁸ | −0.523 | −786 | −831 | −885 | −839 | −834 | 1.95×10¹⁵ |
| 900 | 10¹⁹ | −0.430 | −683 | −727 | −781 | −735 | −730 | 6.49×10¹⁵ |
| 900 | 3×10¹⁹ | −0.344 | −588 | −633 | −687 | −640 | −635 | 1.95×10¹⁶ |
| 900 | 10²⁰ | −0.249 | −485 | −529 | −583 | −537 | −531 | 6.55×10¹⁶ |
| 900 | 3×10²⁰ | −0.161 | −393 | −434 | −488 | −443 | −434 | 2.01×10¹⁷ |
| 900 | 10²¹ | −0.053 | −298 | −331 | −383 | −339 | −320 | 7.35×10¹⁷ |

With four different tenths of the k-points left out of the fit, the mean S at 300 K and 10¹⁹ electrons per cm³ is −506.8, −506.5, −506.6 and −506.5.

### Limits

The error bar on a Seebeck coefficient from the bands alone is its largest change when a tenth of the k-points is left out of the fit. That covers the sampling alone, and not the functional or the model. No Hubbard term is added. The moments were started parallel, which needn't be the lowest order, and the cell ended with 2.0 μB. That state is kept at every temperature. That parts the two spins' edges by 354 meV for holes and 115 meV for electrons. Once heat disorders the moments both spins would count alike, which can double a band's effective density of states and add up to (k/e) ln 2 to the size of its Seebeck coefficient. Any open shell's filling is the one in which the run settled, and wasn't compared with others. No power factor is given. Moments that heat has disordered would scatter the carriers and change their bands, which this calculation leaves out. The holes are so heavy that they may hop, and the Seebeck coefficient of a band then doesn't apply. The electrons are so heavy that they may hop, and the Seebeck coefficient of a band then doesn't apply. The bands are taken as rigid, and as they are at 0 K. Whether the crystal can be doped so far, or survives these temperatures, isn't decided here.
